# Growing a film: the amorphous limit and substrates: Rb3Cu2SeBr3, polymorph S1

The nominal charges in Rb3Cu2SeBr3 are Rb +1, Cu +1, Se -2 and Br -1.

Five copies of S1, of 108 atoms each, were melted in the learned potential at 2000 K, which is superheated and no melting point, and held there for 8 ps. Each liquid was relaxed as it stood, and also cooled from 1500 to 400 K at 34.4 K/ps and then relaxed.

To melt it, the crystal was expanded and heated in steps. The slowest element's mean square displacement in each step, as the median of the five, and then in each held liquid over its second half:
```
1200 K  1.28 Å²
1600 K  3.17 Å²
2000 K  8.39 Å²
in the liquids: 12.8 12.9 13.2 11.7 11.0 Å²
```

Energies in meV/atom at 0 K. Strongest Bragg peak (S1 has 0.70; above 0.5 not counted as a glass). Share of the nominal anions bonded to another one.
```
melt  quench   E - E(S1)  V/V(S1)  Bragg peak  paired anions
   1  at once     +105.0     1.03        0.10           0.00
   2  at once     +112.7     1.02        0.10           0.00
   3  at once     +106.1     1.00        0.07           0.00
   4  at once     +123.6     1.03        0.08           0.00
   5  at once     +104.6     1.02        0.09           0.00
   1  cooled       +83.1     1.02        0.16           0.00
   2  cooled      +103.9     1.02        0.09           0.00
   3  cooled       +88.2     1.03        0.12           0.00
   4  cooled       +94.7     1.02        0.07           0.00
   5  cooled       +96.8     1.01        0.09           0.00
at once: 5 glasses, lowest +104.6, mean +110.4, standard deviation 8.1
cooled: 5 glasses, lowest +83.1, mean +93.3, standard deviation 8.0
```

The samples are small and were cooled in picoseconds, so a real amorphous film would lie lower, and the limit is an upper bound. The standard deviation is between melts, and leaves out the error of the potential. Only lattices were compared, with nothing calculated of the interface or of reactions at it. Matches in large cells often arise by chance.

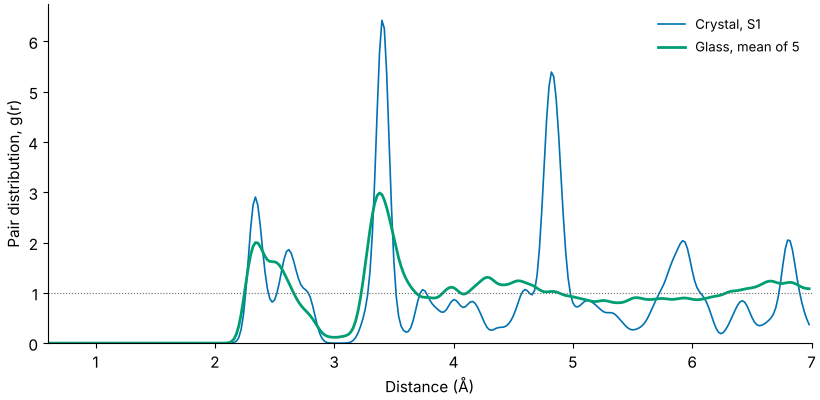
The pair distribution of all atoms in S1 and in the cooled glasses, broadened by 0.05 Å.

Each close polymorph's matches follow. Planes are indexed in the conventional cell on the first line, and a positive strain stretches the film.

```
S1: P2_1, a b c 4.775 6.845 36.320, angles 90.0 91.4 90.0, from DFT
substrate  face        film plane  cells, film:substrate  area (Å²)  film's strains (%)
SrTiO3     (1 1 0)     (0 0 1)                       2:3       64.4  -0.04 -1.40
Pt         (1 1 1)     (0 0 1)                      2:10       66.8  +1.45 +0.77
KTaO3      (1 1 0)     (0 0 1)                       2:3       67.3  +2.14 +0.75
GaAs       (1 1 0)     (0 0 1)                       2:3       67.7  +2.47 +1.08
Ge         (1 1 0)     (0 0 1)                       2:3       67.8  +2.56 +1.16
GaP        (1 1 0)     (0 0 1)                       2:3       62.8  -1.35 -2.69
substrates that match: 7 of 29, the first 6 shown
```

```
S3: C2, a b c 71.848 4.830 6.824, angles 90.0 94.3 90.0, from DFT
substrate  face        film plane  cells, film:substrate  area (Å²)  film's strains (%)
KTaO3      (1 1 0)     (1 0 0)                       2:3       67.3  +1.07 +0.97
SrTiO3     (1 1 0)     (1 0 0)                       2:3       64.4  -1.08 -1.18
GaAs       (1 1 0)     (1 0 0)                       2:3       67.7  +1.40 +1.30
Ge         (1 1 0)     (1 0 0)                       2:3       67.8  +1.48 +1.38
Pt         (1 1 1)     (1 0 0)                      2:10       66.8  +1.77 -0.38
GaP        (1 1 0)     (1 0 0)                       2:3       62.8  -2.38 -2.47
substrates that match: 8 of 29, the first 6 shown
```

```
S9: P1, a b c 4.737 6.826 36.266, angles 90.2 91.3 90.2, from DFT
substrate  face        film plane  cells, film:substrate  area (Å²)  film's strains (%)
SrTiO3     (1 1 0)     (0 0 1)                       2:3       64.4  +0.76 -1.12
Pt         (1 1 1)     (0 0 1)                      2:10       66.8  +1.83 +1.49
GaP        (1 1 0)     (0 0 1)                       2:3       62.8  -0.56 -2.42
KBr        (0 0 1)     (0 0 1)                       2:3       64.1  +1.58 -2.43
Si         (1 1 0)     (0 0 1)                       2:3       62.6  -0.64 -2.50
CdTe       (0 0 1)     (0 0 1)                       2:3       63.8  +1.37 -2.64
substrates that match: 8 of 29, the first 6 shown
```

```
S15: P1, a b c 4.731 6.901 36.205, angles 91.0 91.9 91.8, from DFT
substrate  face        film plane  cells, film:substrate  area (Å²)  film's strains (%)
SrTiO3     (1 1 0)     (0 0 1)                       2:3       64.4  +1.57 -2.81
Pt         (1 1 1)     (0 0 1)                      2:10       66.8  +2.88 -0.48
KBr        (0 0 1)     (0 0 1)                       2:3       64.1  +1.20 -2.97
substrates that match: 3 of 29
```

```
S7: P1, a b c 4.741 6.797 36.380, angles 84.8 88.2 89.2, from DFT
substrate  face        film plane  cells, film:substrate  area (Å²)  film's strains (%)
SrTiO3     (1 1 0)     (0 0 1)                       2:3       64.4  +0.98 -0.98
GaP        (1 1 0)     (0 0 1)                       2:3       62.8  -0.34 -2.27
Si         (1 1 0)     (0 0 1)                       2:3       62.6  -0.42 -2.35
KBr        (0 0 1)     (0 0 1)                       2:3       64.1  +2.12 -2.59
Pt         (1 1 1)     (0 0 1)                      2:10       66.8  +2.64 +1.06
CaF2       (1 1 0)     (0 0 1)                       2:3       62.1  -0.82 -2.75
substrates that match: 7 of 29, the first 6 shown
```

```
S8: P1, a b c 4.850 6.801 35.843, angles 94.5 92.5 90.5, from DFT
substrate  face        film plane  cells, film:substrate  area (Å²)  film's strains (%)
KTaO3      (1 1 0)     (0 0 1)                       2:3       67.3  +1.58 +0.40
SrTiO3     (1 1 0)     (0 0 1)                       2:3       64.4  -0.59 -1.74
GaAs       (1 1 0)     (0 0 1)                       2:3       67.7  +1.91 +0.73
Ge         (1 1 0)     (0 0 1)                       2:3       67.8  +1.99 +0.81
Pt         (1 1 1)     (0 0 1)                      2:10       66.8  +2.18 -0.84
substrates that match: 5 of 29
```

```
S4: P-1, a b c 4.729 6.809 36.430, angles 84.7 90.0 89.1, from DFT
substrate  face        film plane  cells, film:substrate  area (Å²)  film's strains (%)
SrTiO3     (1 1 0)     (0 0 1)                       2:3       64.4  +1.22 -1.14
KBr        (0 0 1)     (0 0 1)                       2:3       64.1  +1.98 -2.39
GaP        (1 1 0)     (0 0 1)                       2:3       62.8  -0.10 -2.44
Si         (1 1 0)     (0 0 1)                       2:3       62.6  -0.19 -2.52
CdTe       (0 0 1)     (0 0 1)                       2:3       63.8  +1.77 -2.59
Pt         (1 1 1)     (0 0 1)                      2:10       66.8  +2.68 +1.09
substrates that match: 8 of 29, the first 6 shown
```

```
S5: P-1, a b c 4.799 6.854 36.248, angles 94.8 91.1 91.8, from DFT
substrate  face        film plane  cells, film:substrate  area (Å²)  film's strains (%)
Pt         (1 1 1)     (0 0 1)                      2:10       66.8  +2.54 -0.87
SrTiO3     (1 1 0)     (0 0 1)                       2:3       64.4  +0.68 -2.66
KTaO3      (1 1 0)     (0 0 1)                       2:3       67.3  +2.87 -0.54
substrates that match: 3 of 29
```

```
S19: P1, a b c 4.836 6.896 35.980, angles 90.4 92.7 92.4, from DFT
substrate  face        film plane  cells, film:substrate  area (Å²)  film's strains (%)
Pt         (1 1 1)     (0 0 1)                      2:10       66.8  +2.37 -2.03
KTaO3      (1 1 0)     (0 0 1)                       2:3       67.3  +2.65 -1.67
GaAs       (1 1 0)     (0 0 1)                       2:3       67.7  +2.98 -1.35
substrates that match: 3 of 29
```

```
S6: P-1, a b c 4.513 6.840 37.110, angles 88.1 88.2 89.6, from DFT
substrate  face        film plane  cells, film:substrate  area (Å²)  film's strains (%)
TiO2       (0 0 1)     (0 0 1)                       2:3       63.0  +1.68 +0.38
MgF2       (0 0 1)     (0 0 1)                       2:3       63.3  +1.96 +0.65
CdTe       (0 0 1)     (0 0 1)                       2:3       63.8  +2.35 +1.04
KBr        (0 0 1)     (0 0 1)                       2:3       64.1  +2.56 +1.25
substrates that match: 4 of 29
```

```
S22: P1, a b c 4.907 6.815 35.640, angles 89.9 86.1 89.1, from DFT
substrate  face        film plane  cells, film:substrate  area (Å²)  film's strains (%)
KTaO3      (1 1 0)     (0 0 1)                       2:3       67.3  +1.48 -0.87
GaAs       (1 1 0)     (0 0 1)                       2:3       67.7  +1.81 -0.55
Ge         (1 1 0)     (0 0 1)                       2:3       67.8  +1.90 -0.47
Pt         (1 1 1)     (0 0 1)                      2:10       66.8  +2.06 -2.07
SrTiO3     (1 1 0)     (0 0 1)                       2:3       64.4  -0.68 -2.99
substrates that match: 5 of 29
```

Those substrates' conventional cells, in Å, as relaxed in r²SCAN+rVV10:
```
SrTiO3   Pm-3m     3.897 3.897 3.897
Pt       Fm-3m     3.929 3.929 3.929
KTaO3    Pm-3m     3.982 3.982 3.982
GaAs     F-43m     5.649 5.649 5.649
Ge       Fd-3m     5.654 5.654 5.654
GaP      F-43m     5.439 5.439 5.439
KBr      Fm-3m     6.537 6.537 6.537
Si       Fd-3m     5.434 5.434 5.434
CdTe     F-43m     6.523 6.523 6.523
CaF2     Fm-3m     5.413 5.413 5.413
TiO2     P4_2/mnm  4.583 4.583 2.951
MgF2     P4_2/mnm  4.595 4.595 3.030
```
